# Absorption with the atoms in motion: Mg3Ga2B4O12, polymorph F2

The nominal charges in Mg3Ga2B4O12 are Mg +2, Ga +3, B +3 and O -2.

## Absorption with the atoms in motion, of Mg3Ga2B4O12 in polymorph F2

Structure: F2-1 (P1), 63 atoms; these results are for that ordering alone

Displacing a supercell's atoms lets light drive transitions that the static crystal forbids, by momentum or by symmetry, and it shifts and smears the allowed ones. So the independent-particle spectrum of the main supercell of 63 atoms, from the calculation of the gap against temperature, is compared at rest and as displaced for 300 K. Each is VASP's, in r²SCAN+rVV10 at the held density, on a 4×4×3 mesh of 24 distinct wave vectors, with Gaussians of 0.1 eV. It is used up to 9.04 eV, within which the empty bands cover every transition. The density comes from one wave vector and the mesh need not have the crystal's symmetry, so directions that should be alike can differ a little.

### At rest

The least gap on the mesh is 5.0376 eV. VASP printed these diagonal components:

```
  frequency dependent IMAGINARY DIELECTRIC FUNCTION (independent particle, no local field effects) density-density
     E(ev)      X         Y         Z
    4.000000    0.000000    0.000000    0.000000
    4.100000    0.000000    0.000000    0.000000
    4.200000    0.000000    0.000000    0.000000
    4.300000    0.000000    0.000000    0.000000
    4.400000    0.000000    0.000000    0.000000
    4.500000    0.000000    0.000000    0.000000
    4.600000    0.000000    0.000000    0.000000
    4.700000    0.000000    0.000000    0.000000
    4.800000    0.000014    0.000036    0.000000
    4.900000    0.000780    0.001668    0.000016
    5.000000    0.007123    0.012242    0.000138
    5.100000    0.027223    0.034689    0.000269
    5.200000    0.068478    0.084573    0.000473
    5.300000    0.114780    0.131880    0.000973
    5.400000    0.179724    0.154484    0.002326
    5.500000    0.172691    0.138973    0.003175
    5.600000    0.160451    0.148024    0.003970
    5.700000    0.266138    0.212028    0.007922
    5.800000    0.235256    0.249652    0.013311
    5.900000    0.202629    0.272330    0.026272
    6.000000    0.231972    0.272810    0.058616
    6.100000    0.283951    0.309510    0.115075
    6.200000    0.356911    0.358222    0.182864
    6.300000    0.373190    0.333557    0.225136
    6.400000    0.394660    0.380420    0.227252
    6.500000    0.456044    0.504488    0.273576
    6.600000    0.535704    0.559200    0.272018
    6.700000    0.609049    0.587345    0.275802
    6.800000    0.693259    0.679343    0.341549
    6.900000    0.840265    0.789549    0.395144
    7.000000    1.014603    1.059297    0.447784
    7.100000    1.233809    1.243725    0.582570
    7.200000    1.345064    1.297011    0.759616
    7.300000    1.515514    1.478137    1.033260
    7.400000    1.676666    1.652071    1.269192
    7.500000    1.656825    1.626594    1.299546
    7.600000    1.570171    1.621252    1.310541
    7.700000    1.552119    1.651380    1.392754
    7.800000    1.631859    1.697085    1.541640
    7.900000    1.778694    1.806641    1.791345
    8.000000    1.944181    1.878383    2.223732
    8.100000    1.959649    1.931886    2.362524
    8.200000    2.064295    2.098194    2.398740
    8.300000    2.350405    2.258272    2.453203
    8.400000    2.468232    2.382826    2.343224
    8.500000    2.593622    2.571913    2.048552
    8.600000    2.738630    2.705648    1.855344
    8.700000    2.956284    2.944140    1.961883
    8.800000    3.466281    3.399400    2.188105
    8.900000    4.006858    3.895489    2.406780
    9.000000    4.205893    4.148141    2.273743
```

### At 300 K, pattern 1, forward

The least gap on the mesh is 4.7786 eV. VASP printed these diagonal components:

```
  frequency dependent IMAGINARY DIELECTRIC FUNCTION (independent particle, no local field effects) density-density
     E(ev)      X         Y         Z
    4.000000    0.000000    0.000000    0.000000
    4.100000    0.000000    0.000000    0.000000
    4.200000    0.000000    0.000000    0.000000
    4.300000    0.000000    0.000000    0.000000
    4.400000    0.000000    0.000000    0.000000
    4.500000    0.000002    0.000004    0.000000
    4.600000    0.000170    0.000434    0.000014
    4.700000    0.002362    0.006178    0.000193
    4.800000    0.006977    0.020420    0.000523
    4.900000    0.014569    0.033029    0.000731
    5.000000    0.048909    0.039621    0.000819
    5.100000    0.085095    0.095493    0.001283
    5.200000    0.147654    0.172783    0.003864
    5.300000    0.184838    0.200472    0.007764
    5.400000    0.191082    0.165641    0.011494
    5.500000    0.198924    0.215631    0.014572
    5.600000    0.194470    0.284484    0.020002
    5.700000    0.247019    0.297895    0.035255
    5.800000    0.271064    0.276217    0.058717
    5.900000    0.241469    0.295911    0.093166
    6.000000    0.249206    0.352451    0.121124
    6.100000    0.330623    0.383091    0.153890
    6.200000    0.353802    0.388658    0.219339
    6.300000    0.398866    0.445709    0.313861
    6.400000    0.446101    0.556168    0.310260
    6.500000    0.547339    0.623011    0.334282
    6.600000    0.664172    0.727066    0.364677
    6.700000    0.734890    0.824380    0.396765
    6.800000    0.807685    0.885457    0.481564
    6.900000    0.993872    0.994806    0.608968
    7.000000    1.125093    1.038119    0.677095
    7.100000    1.178027    1.063036    0.769003
    7.200000    1.212432    1.249566    0.971295
    7.300000    1.261042    1.317006    1.124558
    7.400000    1.373558    1.365914    1.164577
    7.500000    1.551061    1.482331    1.325849
    7.600000    1.747864    1.600195    1.444804
    7.700000    1.970276    1.760849    1.643755
    7.800000    2.061299    1.846729    1.850679
    7.900000    2.181651    1.974097    2.009971
    8.000000    2.250595    2.101898    2.190643
    8.100000    2.367906    2.309100    2.366201
    8.200000    2.417614    2.465018    2.347475
    8.300000    2.527848    2.610750    2.255670
    8.400000    2.831080    2.773463    2.243198
    8.500000    3.172787    2.960542    2.291727
    8.600000    3.343540    3.174775    2.351488
    8.700000    3.488199    3.370085    2.260995
    8.800000    3.725317    3.506650    2.253705
    8.900000    3.861821    3.488010    2.293955
    9.000000    3.846246    3.516870    2.242883
```

### At 300 K, pattern 1, reversed

The least gap on the mesh is 4.5922 eV. VASP printed these diagonal components:

```
  frequency dependent IMAGINARY DIELECTRIC FUNCTION (independent particle, no local field effects) density-density
     E(ev)      X         Y         Z
    4.000000    0.000000    0.000000    0.000000
    4.100000    0.000000    0.000000    0.000000
    4.200000    0.000000    0.000000    0.000000
    4.300000    0.000000    0.000003    0.000000
    4.400000    0.000052    0.000428    0.000005
    4.500000    0.000902    0.007370    0.000094
    4.600000    0.002661    0.019712    0.000284
    4.700000    0.007632    0.022179    0.000448
    4.800000    0.030699    0.023054    0.000449
    4.900000    0.064631    0.028843    0.001200
    5.000000    0.116241    0.064947    0.002878
    5.100000    0.112705    0.078620    0.002914
    5.200000    0.114144    0.113628    0.004693
    5.300000    0.163633    0.144663    0.007734
    5.400000    0.169806    0.194482    0.017072
    5.500000    0.182537    0.211609    0.031704
    5.600000    0.145870    0.209747    0.036706
    5.700000    0.242451    0.268342    0.044487
    5.800000    0.395911    0.378761    0.080490
    5.900000    0.411342    0.415328    0.116069
    6.000000    0.400117    0.389488    0.179250
    6.100000    0.438367    0.465875    0.253322
    6.200000    0.561099    0.548530    0.290732
    6.300000    0.614159    0.588938    0.334193
    6.400000    0.657601    0.636929    0.409618
    6.500000    0.834494    0.732485    0.490458
    6.600000    1.018910    0.807378    0.567227
    6.700000    1.132073    0.882469    0.687003
    6.800000    1.126262    0.938772    0.841400
    6.900000    1.161450    1.003973    0.875154
    7.000000    1.345343    1.131790    0.882617
    7.100000    1.440037    1.212554    0.945166
    7.200000    1.386922    1.262441    1.125250
    7.300000    1.386903    1.256680    1.237008
    7.400000    1.485250    1.396624    1.351264
    7.500000    1.548660    1.601679    1.565505
    7.600000    1.598975    1.708399    1.729864
    7.700000    1.736789    1.767757    1.862632
    7.800000    1.956358    1.927581    1.993599
    7.900000    2.090676    2.096775    2.144328
    8.000000    2.093636    2.135058    2.137035
    8.100000    2.140404    2.173217    2.122030
    8.200000    2.256893    2.349617    2.235103
    8.300000    2.437765    2.541851    2.326057
    8.400000    2.627233    2.773075    2.246964
    8.500000    2.900468    3.076480    2.117592
    8.600000    3.062240    3.230384    2.182888
    8.700000    2.993267    3.367792    2.136814
    8.800000    3.230985    3.440772    2.168324
    8.900000    3.376309    3.641512    2.129325
    9.000000    3.417478    3.886531    2.011856
```

### At 300 K, pattern 2, forward

The least gap on the mesh is 4.8220 eV. VASP printed these diagonal components:

```
  frequency dependent IMAGINARY DIELECTRIC FUNCTION (independent particle, no local field effects) density-density
     E(ev)      X         Y         Z
    4.000000    0.000000    0.000000    0.000000
    4.100000    0.000000    0.000000    0.000000
    4.200000    0.000000    0.000000    0.000000
    4.300000    0.000000    0.000000    0.000000
    4.400000    0.000000    0.000000    0.000000
    4.500000    0.000000    0.000001    0.000000
    4.600000    0.000031    0.000261    0.000000
    4.700000    0.001064    0.008207    0.000008
    4.800000    0.008788    0.039664    0.000130
    4.900000    0.031810    0.057023    0.000676
    5.000000    0.062111    0.067971    0.001371
    5.100000    0.098725    0.087817    0.002298
    5.200000    0.136611    0.093716    0.003982
    5.300000    0.151013    0.099798    0.007178
    5.400000    0.134315    0.137440    0.009966
    5.500000    0.175557    0.168343    0.022039
    5.600000    0.183775    0.185529    0.041206
    5.700000    0.177362    0.183420    0.043678
    5.800000    0.202097    0.238103    0.057836
    5.900000    0.278046    0.325070    0.090403
    6.000000    0.305455    0.335720    0.128476
    6.100000    0.383279    0.416666    0.181498
    6.200000    0.468386    0.498707    0.217210
    6.300000    0.492647    0.493891    0.267615
    6.400000    0.554049    0.545410    0.326881
    6.500000    0.622297    0.626903    0.406791
    6.600000    0.672717    0.695020    0.471360
    6.700000    0.809696    0.770908    0.530810
    6.800000    1.002734    0.899313    0.662988
    6.900000    1.063962    1.105028    0.797103
    7.000000    1.172059    1.381913    0.852989
    7.100000    1.205660    1.443962    0.970073
    7.200000    1.326572    1.393660    1.087575
    7.300000    1.454289    1.332571    1.209573
    7.400000    1.539782    1.452286    1.353889
    7.500000    1.623031    1.612377    1.449629
    7.600000    1.793712    1.679522    1.573685
    7.700000    1.975209    1.756402    1.677958
    7.800000    2.086684    1.914772    1.801103
    7.900000    2.150635    1.998472    1.922977
    8.000000    2.159959    2.011803    2.054449
    8.100000    2.176120    2.150775    2.205646
    8.200000    2.238736    2.290487    2.183098
    8.300000    2.384749    2.501933    2.169955
    8.400000    2.628637    2.708078    2.170898
    8.500000    2.910931    2.842999    2.220039
    8.600000    3.094829    2.854902    2.222389
    8.700000    3.190557    2.956831    2.197167
    8.800000    3.252159    3.287723    2.221723
    8.900000    3.481218    3.557634    2.148458
    9.000000    3.656003    3.806412    2.036043
```

### At 300 K, pattern 2, reversed

The least gap on the mesh is 4.5661 eV. VASP printed these diagonal components:

```
  frequency dependent IMAGINARY DIELECTRIC FUNCTION (independent particle, no local field effects) density-density
     E(ev)      X         Y         Z
    4.000000    0.000000    0.000000    0.000000
    4.100000    0.000000    0.000000    0.000000
    4.200000    0.000000    0.000000    0.000000
    4.300000    0.000004    0.000007    0.000001
    4.400000    0.000301    0.000532    0.000038
    4.500000    0.003110    0.005475    0.000391
    4.600000    0.006876    0.010510    0.000597
    4.700000    0.029600    0.024932    0.000671
    4.800000    0.078047    0.042989    0.001110
    4.900000    0.106962    0.055845    0.001636
    5.000000    0.146658    0.116232    0.003049
    5.100000    0.087723    0.131763    0.002512
    5.200000    0.151799    0.177684    0.006745
    5.300000    0.251100    0.164762    0.015309
    5.400000    0.189351    0.210226    0.020682
    5.500000    0.148735    0.292363    0.032771
    5.600000    0.218157    0.319132    0.052557
    5.700000    0.266031    0.281586    0.073404
    5.800000    0.232683    0.276441    0.102864
    5.900000    0.326715    0.412221    0.145791
    6.000000    0.407543    0.455486    0.188538
    6.100000    0.428708    0.463761    0.229447
    6.200000    0.433793    0.572754    0.278136
    6.300000    0.512117    0.680904    0.262164
    6.400000    0.565053    0.667128    0.271187
    6.500000    0.669481    0.640385    0.316434
    6.600000    0.783276    0.676414    0.378288
    6.700000    0.927035    0.837027    0.450420
    6.800000    1.003912    1.092407    0.548106
    6.900000    0.980176    1.163381    0.683629
    7.000000    1.112281    1.188033    0.819255
    7.100000    1.339909    1.236563    0.960700
    7.200000    1.547619    1.421334    1.161944
    7.300000    1.686473    1.584114    1.275685
    7.400000    1.671704    1.567754    1.309148
    7.500000    1.769901    1.585992    1.467838
    7.600000    1.944308    1.654383    1.752681
    7.700000    1.955560    1.687117    1.967012
    7.800000    1.935875    1.859997    2.227930
    7.900000    2.040912    2.054191    2.344690
    8.000000    2.179684    2.065023    2.317416
    8.100000    2.276215    2.131744    2.345747
    8.200000    2.362898    2.312502    2.228060
    8.300000    2.556448    2.514465    2.113010
    8.400000    2.860913    2.723745    2.169923
    8.500000    3.065834    2.956281    2.261796
    8.600000    3.274208    3.136630    2.275619
    8.700000    3.444998    3.256784    2.153053
    8.800000    3.558540    3.342546    2.098341
    8.900000    3.659357    3.371461    2.107694
    9.000000    3.635706    3.434276    2.151994
```

### The onset and the weight

VASP's data file has the same curves more finely. Averaged over the three directions, over steps of 0.02 eV, and over each pair of arrangements, they are:

```
E (eV), at rest, pattern 1, pattern 2
4.38 0.0000 0.0000 0.0001
4.40 0.0000 0.0001 0.0001
4.42 0.0000 0.0002 0.0003
4.44 0.0000 0.0003 0.0005
4.46 0.0000 0.0006 0.0007
4.48 0.0000 0.0009 0.0011
4.50 0.0000 0.0014 0.0015
4.52 0.0000 0.0020 0.0019
4.54 0.0000 0.0025 0.0022
4.56 0.0000 0.0031 0.0025
4.58 0.0000 0.0035 0.0028
4.60 0.0000 0.0039 0.0031
4.62 0.0000 0.0041 0.0035
4.64 0.0000 0.0045 0.0044
4.66 0.0000 0.0049 0.0058
4.68 0.0000 0.0056 0.0080
4.70 0.0000 0.0065 0.0108
4.72 0.0000 0.0077 0.0142
4.74 0.0000 0.0091 0.0180
4.76 0.0000 0.0105 0.0218
4.78 0.0000 0.0121 0.0254
4.80 0.0000 0.0137 0.0284
4.82 0.0000 0.0154 0.0310
4.84 0.0001 0.0171 0.0333
4.86 0.0002 0.0191 0.0357
4.88 0.0004 0.0213 0.0387
4.90 0.0008 0.0239 0.0424
4.92 0.0014 0.0270 0.0469
4.94 0.0023 0.0309 0.0521
4.96 0.0035 0.0354 0.0574
4.98 0.0049 0.0404 0.0622
5.00 0.0065 0.0455 0.0661
5.02 0.0084 0.0503 0.0687
5.04 0.0105 0.0543 0.0697
5.06 0.0132 0.0574 0.0695
5.08 0.0165 0.0600 0.0688
5.10 0.0208 0.0627 0.0686
5.12 0.0260 0.0663 0.0697
5.14 0.0321 0.0713 0.0731
5.16 0.0386 0.0776 0.0789
5.18 0.0450 0.0850 0.0865
5.20 0.0512 0.0928 0.0950
5.22 0.0569 0.1001 0.1031
5.24 0.0626 0.1065 0.1094
5.26 0.0685 0.1116 0.1134
5.28 0.0752 0.1155 0.1150
5.30 0.0826 0.1181 0.1148
5.32 0.0902 0.1198 0.1138
5.34 0.0976 0.1208 0.1129
5.36 0.1040 0.1217 0.1129
5.38 0.1089 0.1229 0.1143
5.40 0.1121 0.1250 0.1171
5.42 0.1134 0.1280 0.1209
5.44 0.1131 0.1319 0.1253
5.46 0.1114 0.1360 0.1301
5.48 0.1086 0.1397 0.1350
5.50 0.1050 0.1424 0.1400
5.52 0.1012 0.1440 0.1450
5.54 0.0982 0.1448 0.1503
5.56 0.0972 0.1453 0.1558
5.58 0.0990 0.1463 0.1614
5.60 0.1044 0.1487 0.1667
5.62 0.1133 0.1528 0.1710
5.64 0.1250 0.1590 0.1737
5.66 0.1382 0.1674 0.1745
5.68 0.1510 0.1776 0.1733
5.70 0.1618 0.1893 0.1709
5.72 0.1693 0.2017 0.1685
5.74 0.1728 0.2142 0.1675
5.76 0.1728 0.2256 0.1695
5.78 0.1701 0.2355 0.1753
5.80 0.1661 0.2434 0.1852
5.82 0.1624 0.2494 0.1988
5.84 0.1603 0.2538 0.2148
5.86 0.1604 0.2571 0.2318
5.88 0.1629 0.2598 0.2482
5.90 0.1671 0.2622 0.2629
5.92 0.1721 0.2646 0.2750
5.94 0.1768 0.2673 0.2845
5.96 0.1809 0.2708 0.2918
5.98 0.1843 0.2756 0.2978
6.00 0.1879 0.2821 0.3036
6.02 0.1927 0.2905 0.3102
6.04 0.1998 0.3008 0.3182
6.06 0.2096 0.3124 0.3277
6.08 0.2220 0.3249 0.3387
6.10 0.2362 0.3375 0.3506
6.12 0.2512 0.3499 0.3630
6.14 0.2659 0.3617 0.3756
6.16 0.2793 0.3728 0.3881
6.18 0.2905 0.3834 0.4001
6.20 0.2992 0.3937 0.4114
6.22 0.3052 0.4042 0.4217
6.24 0.3087 0.4150 0.4307
6.26 0.3102 0.4263 0.4385
6.28 0.3106 0.4378 0.4453
6.30 0.3107 0.4493 0.4515
6.32 0.3114 0.4603 0.4577
6.34 0.3136 0.4707 0.4643
6.36 0.3178 0.4809 0.4715
6.38 0.3247 0.4913 0.4795
6.40 0.3343 0.5029 0.4883
6.42 0.3466 0.5164 0.4980
6.44 0.3614 0.5323 0.5086
6.46 0.3778 0.5509 0.5204
6.48 0.3949 0.5717 0.5333
6.50 0.4112 0.5937 0.5471
6.52 0.4256 0.6158 0.5612
6.54 0.4371 0.6369 0.5749
6.56 0.4455 0.6565 0.5878
6.58 0.4513 0.6745 0.6002
6.60 0.4556 0.6916 0.6129
6.62 0.4597 0.7083 0.6273
6.64 0.4646 0.7253 0.6448
6.66 0.4712 0.7426 0.6663
6.68 0.4799 0.7597 0.6919
6.70 0.4909 0.7762 0.7211
6.72 0.5041 0.7916 0.7524
6.74 0.5192 0.8060 0.7842
6.76 0.5359 0.8195 0.8148
6.78 0.5534 0.8329 0.8429
6.80 0.5714 0.8470 0.8680
6.82 0.5896 0.8621 0.8901
6.84 0.6082 0.8790 0.9097
6.86 0.6281 0.8977 0.9280
6.88 0.6502 0.9181 0.9462
6.90 0.6752 0.9397 0.9657
6.92 0.7033 0.9616 0.9872
6.94 0.7344 0.9827 1.0109
6.96 0.7679 1.0020 1.0364
6.98 0.8034 1.0189 1.0624
7.00 0.8406 1.0332 1.0877
7.02 0.8790 1.0457 1.1112
7.04 0.9176 1.0576 1.1327
7.06 0.9550 1.0702 1.1528
7.08 0.9895 1.0846 1.1724
7.10 1.0197 1.1015 1.1929
7.12 1.0454 1.1205 1.2153
7.14 1.0674 1.1410 1.2401
7.16 1.0878 1.1619 1.2669
7.18 1.1093 1.1823 1.2949
7.20 1.1342 1.2012 1.3230
7.22 1.1647 1.2181 1.3497
7.24 1.2015 1.2326 1.3736
7.26 1.2444 1.2447 1.3938
7.28 1.2920 1.2547 1.4103
7.30 1.3423 1.2639 1.4237
7.32 1.3925 1.2740 1.4351
7.34 1.4393 1.2869 1.4458
7.36 1.4797 1.3046 1.4570
7.38 1.5110 1.3279 1.4691
7.40 1.5320 1.3564 1.4825
7.42 1.5430 1.3886 1.4976
7.44 1.5457 1.4221 1.5148
7.46 1.5425 1.4547 1.5348
7.48 1.5358 1.4850 1.5581
7.50 1.5276 1.5124 1.5850
7.52 1.5194 1.5373 1.6146
7.54 1.5119 1.5612 1.6457
7.56 1.5059 1.5853 1.6767
7.58 1.5021 1.6109 1.7061
7.60 1.5008 1.6385 1.7329
7.62 1.5022 1.6678 1.7567
7.64 1.5061 1.6984 1.7779
7.66 1.5124 1.7294 1.7975
7.68 1.5211 1.7602 1.8166
7.70 1.5323 1.7903 1.8367
7.72 1.5459 1.8199 1.8588
7.74 1.5620 1.8492 1.8836
7.76 1.5805 1.8787 1.9111
7.78 1.6010 1.9087 1.9406
7.80 1.6237 1.9394 1.9710
7.82 1.6489 1.9706 2.0006
7.84 1.6774 2.0017 2.0278
7.86 1.7105 2.0315 2.0513
7.88 1.7488 2.0588 2.0704
7.90 1.7925 2.0827 2.0851
7.92 1.8402 2.1024 2.0961
7.94 1.8894 2.1180 2.1048
7.96 1.9370 2.1304 2.1127
7.98 1.9797 2.1410 2.1212
8.00 2.0149 2.1516 2.1316
8.02 2.0414 2.1640 2.1445
8.04 2.0595 2.1796 2.1601
8.06 2.0709 2.1991 2.1777
8.08 2.0783 2.2219 2.1963
8.10 2.0848 2.2464 2.2142
8.12 2.0935 2.2708 2.2301
8.14 2.1071 2.2931 2.2428
8.16 2.1271 2.3125 2.2528
8.18 2.1542 2.3294 2.2609
8.20 2.1873 2.3453 2.2695
8.22 2.2244 2.3618 2.2806
8.24 2.2625 2.3804 2.2963
8.26 2.2984 2.4015 2.3174
8.28 2.3293 2.4249 2.3436
8.30 2.3535 2.4500 2.3736
8.32 2.3708 2.4759 2.4059
8.34 2.3820 2.5020 2.4394
8.36 2.3892 2.5282 2.4736
8.38 2.3941 2.5548 2.5084
8.40 2.3981 2.5826 2.5437
8.42 2.4016 2.6124 2.5795
8.44 2.4044 2.6445 2.6148
8.46 2.4059 2.6792 2.6489
8.48 2.4059 2.7158 2.6806
8.50 2.4047 2.7532 2.7094
8.52 2.4036 2.7896 2.7352
8.54 2.4043 2.8229 2.7578
8.56 2.4085 2.8515 2.7777
8.58 2.4180 2.8741 2.7949
8.60 2.4336 2.8906 2.8096
8.62 2.4563 2.9018 2.8223
8.64 2.4862 2.9097 2.8335
8.66 2.5234 2.9165 2.8440
8.68 2.5683 2.9247 2.8547
8.70 2.6213 2.9365 2.8667
8.72 2.6832 2.9532 2.8809
8.74 2.7544 2.9749 2.8978
8.76 2.8350 3.0004 2.9172
8.78 2.9237 3.0277 2.9383
8.80 3.0181 3.0541 2.9601
8.82 3.1144 3.0776 2.9818
8.84 3.2085 3.0968 3.0023
8.86 3.2957 3.1117 3.0214
8.88 3.3723 3.1230 3.0386
8.90 3.4355 3.1317 3.0542
8.92 3.4838 3.1389 3.0684
8.94 3.5174 3.1448 3.0818
8.96 3.5373 3.1493 3.0947
8.98 3.5449 3.1522 3.1076
9.00 3.5420 3.1536 3.1200
```

Each is summed from zero, a row standing for 0.01 eV on either side, and the table gives the photon energy by which the area reaches each value. Areas are used since the mesh leaves spikes in the curve itself.

| Area under ε₂ from zero (eV) | Reached at rest by (eV) | At 300 K, pattern 1 (eV) | At 300 K, pattern 2 (eV) | Shift (meV) |
| --- | --- | --- | --- | --- |
| 0.01 | 5.278 | 5.058 | 4.972 | −263 ± 43 |
| 0.03 | 5.474 | 5.293 | 5.235 | −210 ± 29 |
| 0.1 | 5.962 | 5.760 | 5.735 | −214 ± 12 |
| 0.3 | 6.603 | 6.362 | 6.352 | −246 ± 5 |
| 1 | 7.397 | 7.198 | 7.191 | −203 ± 4 |
| 3 | 8.457 | 8.293 | 8.270 | −176 ± 11 |

The area in each window, in eV, shows how the motion changes the absorption there.

| Window (eV) | At rest | At 300 K |
| --- | --- | --- |
| 4.0 to 4.5 | 0.0000 | 0.0001 ± 0.0001 |
| 4.5 to 5.0 | 0.0003 | 0.0093 ± 0.0024 |
| 5.0 to 5.5 | 0.0325 | 0.0496 ± 0.0002 |
| 5.5 to 6.0 | 0.0743 | 0.1030 ± 0.0023 |
| 6.0 to 6.5 | 0.1475 | 0.2119 ± 0.0004 |
| 6.5 to 7.0 | 0.2810 | 0.4026 ± 0.0045 |
| 7.0 to 7.5 | 0.6231 | 0.6474 ± 0.0283 |
| 7.5 to 8.0 | 0.8205 | 0.9390 ± 0.0101 |
| 8.0 to 8.5 | 1.1247 | 1.1940 ± 0.0125 |
| 8.5 to 9.0 | 1.4484 | 1.4796 ± 0.0185 |

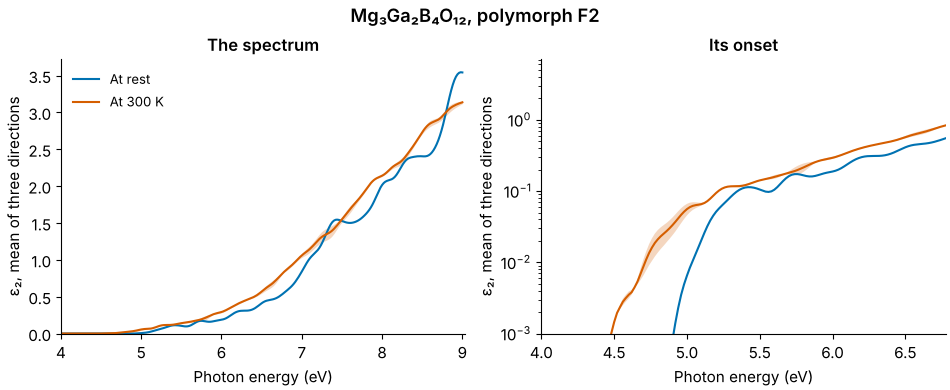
The imaginary part of the permittivity in a supercell of 63 atoms, at rest and displaced as at 300 K, on a linear and a logarithmic scale. The shading spans the two pairs of arrangements. Both curves have the same Gaussian smearing of 0.1 eV.

### Limits

The mesh's least gap at rest is 5.04 eV, against 4.90 eV at the wave vectors where the gap's shift is followed. A mesh this coarse can leave false peaks in either curve, and no finer one was tried.

The smallest areas can follow the smearing's tail and each arrangement's outermost levels, whose least gaps on the mesh are 4.78, 4.59, 4.82 and 4.57 eV. Those depend on the supercell's size, so these shifts aren't the gap's.

Electrons and holes don't interact, the gap is that of r²SCAN+rVV10, and spin–orbit coupling, thermal expansion and polar waves longer than the supercell are left out.

The bars are half the difference between two pairs of arrangements, and at least one in the last digit. They cover sampling alone, and two pairs can agree by chance.

These arrangements are among those used for the gap against temperature, so agreement with its shifts is no independent check.

The displacements are those of PET-MAD's harmonic phonons, and DFT's restoring work on them is 1.05 times the harmonic one.

### Wall time and hardware

VASP, r²SCAN+rVV10, self-consistent density and optical spectrum of a supercell of 63 atoms: 7 min of wall time in one run, on 60 virtual x86-64 CPUs of shared hosts, with one rank on each or on every other one
VASP, r²SCAN+rVV10, self-consistent density and optical spectrum of a supercell of 63 atoms: a median of 15.5 min of wall time each (11 to 18 over 4 runs, to the nearest minute), on 16 virtual x86-64 CPUs of shared hosts
